# Local structure and the atoms' vibrations: Tb2H5Cl, polymorph S1

The nominal charges in Tb2H5Cl are Tb +3, H -1 and Cl -1.

The phonons here are calculated in the learned interatomic potential that was used for the structure search.

Total scattering and X-ray absorption fine structure see distances between atoms, blurred by vibration. Neighbours tend to move together, so the blur is less than their separate motions would give. For two atoms joined by the unit vector d, the mean square relative displacement is σ² = d·U₁·d + d·U₂·d − 2⟨(d·u₁)(d·u₂)⟩, where U is an atom's own mean square displacement and the last term is summed over all the phonons with their phases.

## Polymorph S1

The phonons are the learned potential's, from a supercell of 3408 atoms and a mesh of 10×10×4 wave vectors. Distances are those of its static structure, with no thermal expansion.

### Near contacts

Each row is a set of contacts that symmetry makes equal, in the first shell of its two elements. Two elements are listed if their shortest distance is within 1.25 times the larger of their nearest-neighbour distances. A shell ends at the widest gap in their distances that begins within 1.35 times the shortest. σ² is in Å². The last column is the share of the two atoms' separate motion at 300 K that their moving together removes.

| Pair | Length (Å) | In the primitive cell | σ² at 20 K | σ² at 100 K | σ² at 200 K | σ² at 300 K | σ² at 450 K | σ² at 600 K | Correlation |
| --- | --- | --- | --- | --- | --- | --- | --- | --- | --- |
| H–H | 2.082 | 1 | 0.0274 | 0.0277 | 0.0281 | 0.0288 | 0.0305 | 0.0332 | 22% |
| H–H | 2.082 | 2 | 0.0274 | 0.0277 | 0.0281 | 0.0288 | 0.0305 | 0.0332 | 22% |
| H–H | 2.083 | 2 | 0.0276 | 0.0278 | 0.0283 | 0.0290 | 0.0308 | 0.0336 | 22% |
| H–H | 2.083 | 1 | 0.0276 | 0.0278 | 0.0283 | 0.0290 | 0.0308 | 0.0336 | 22% |
| H–H | 2.238 | 1 | 0.0301 | 0.0303 | 0.0307 | 0.0315 | 0.0339 | 0.0376 | 21% |
| H–H | 2.238 | 2 | 0.0301 | 0.0303 | 0.0307 | 0.0315 | 0.0339 | 0.0376 | 22% |
| H–H | 2.241 | 4 | 0.0300 | 0.0301 | 0.0305 | 0.0313 | 0.0337 | 0.0373 | 22% |
| H–H | 2.241 | 2 | 0.0300 | 0.0301 | 0.0305 | 0.0313 | 0.0337 | 0.0373 | 22% |
| H–H | 2.252 | 2 | 0.0299 | 0.0301 | 0.0305 | 0.0313 | 0.0336 | 0.0371 | 20% |
| H–H | 2.252 | 4 | 0.0299 | 0.0301 | 0.0304 | 0.0313 | 0.0336 | 0.0371 | 20% |
| H–H | 2.262 | 2 | 0.0300 | 0.0302 | 0.0306 | 0.0314 | 0.0338 | 0.0374 | 19% |
| H–H | 2.262 | 1 | 0.0300 | 0.0302 | 0.0306 | 0.0314 | 0.0338 | 0.0374 | 19% |
| H–H | 2.313 | 1 | 0.0304 | 0.0306 | 0.0312 | 0.0322 | 0.0348 | 0.0387 | 17% |
| H–H | 2.313 | 2 | 0.0304 | 0.0306 | 0.0312 | 0.0322 | 0.0348 | 0.0387 | 17% |
| H–H | 2.342 | 4 | 0.0321 | 0.0324 | 0.0333 | 0.0348 | 0.0386 | 0.0437 | 24% |
| H–H | 2.342 | 2 | 0.0321 | 0.0324 | 0.0333 | 0.0348 | 0.0386 | 0.0437 | 24% |
| H–H | 2.346 | 1 | 0.0313 | 0.0315 | 0.0322 | 0.0334 | 0.0365 | 0.0409 | 15% |
| H–H | 2.346 | 4 | 0.0321 | 0.0323 | 0.0330 | 0.0345 | 0.0380 | 0.0429 | 21% |
| H–H | 2.346 | 2 | 0.0313 | 0.0315 | 0.0322 | 0.0334 | 0.0365 | 0.0409 | 15% |
| H–H | 2.346 | 2 | 0.0321 | 0.0323 | 0.0330 | 0.0345 | 0.0380 | 0.0429 | 21% |
| H–H | 2.388 | 4 | 0.0344 | 0.0346 | 0.0356 | 0.0375 | 0.0422 | 0.0483 | 31% |
| H–H | 2.388 | 2 | 0.0344 | 0.0346 | 0.0356 | 0.0375 | 0.0422 | 0.0483 | 31% |
| H–H | 2.401 | 1 | 0.0344 | 0.0346 | 0.0354 | 0.0371 | 0.0414 | 0.0472 | 23% |
| H–H | 2.401 | 2 | 0.0344 | 0.0346 | 0.0354 | 0.0371 | 0.0414 | 0.0472 | 23% |
| H–H | 2.419 | 1 | 0.0332 | 0.0334 | 0.0339 | 0.0349 | 0.0380 | 0.0425 | 17% |
| H–H | 2.419 | 2 | 0.0332 | 0.0334 | 0.0339 | 0.0349 | 0.0380 | 0.0425 | 17% |
| H–H | 2.428 | 2 | 0.0336 | 0.0338 | 0.0344 | 0.0356 | 0.0389 | 0.0437 | 18% |
| H–H | 2.428 | 2 | 0.0336 | 0.0338 | 0.0344 | 0.0356 | 0.0389 | 0.0437 | 18% |
| H–H | 2.428 | 2 | 0.0336 | 0.0338 | 0.0344 | 0.0355 | 0.0389 | 0.0437 | 18% |
| H–H | 2.432 | 2 | 0.0344 | 0.0348 | 0.0357 | 0.0374 | 0.0415 | 0.0472 | 20% |
| H–H | 2.432 | 2 | 0.0344 | 0.0348 | 0.0357 | 0.0374 | 0.0415 | 0.0472 | 20% |
| H–H | 2.432 | 2 | 0.0344 | 0.0348 | 0.0357 | 0.0374 | 0.0415 | 0.0472 | 20% |
| H–H | 2.442 | 4 | 0.0350 | 0.0352 | 0.0363 | 0.0383 | 0.0432 | 0.0496 | 23% |
| H–H | 2.442 | 2 | 0.0350 | 0.0352 | 0.0363 | 0.0383 | 0.0432 | 0.0496 | 23% |
| H–H | 2.443 | 1 | 0.0347 | 0.0350 | 0.0358 | 0.0376 | 0.0421 | 0.0482 | 22% |
| H–H | 2.443 | 2 | 0.0347 | 0.0350 | 0.0358 | 0.0376 | 0.0421 | 0.0482 | 22% |
| H–H | 2.467 | 2 | 0.0345 | 0.0348 | 0.0354 | 0.0368 | 0.0405 | 0.0458 | 18% |
| H–H | 2.467 | 2 | 0.0345 | 0.0348 | 0.0354 | 0.0368 | 0.0405 | 0.0458 | 17% |
| H–H | 2.467 | 2 | 0.0345 | 0.0348 | 0.0354 | 0.0368 | 0.0405 | 0.0458 | 18% |
| H–H | 2.486 | 1 | 0.0357 | 0.0360 | 0.0368 | 0.0384 | 0.0427 | 0.0487 | 18% |
| H–H | 2.486 | 2 | 0.0357 | 0.0360 | 0.0368 | 0.0384 | 0.0427 | 0.0487 | 18% |
| H–H | 2.493 | 2 | 0.0352 | 0.0355 | 0.0361 | 0.0376 | 0.0415 | 0.0471 | 18% |
| H–H | 2.493 | 1 | 0.0352 | 0.0355 | 0.0361 | 0.0376 | 0.0415 | 0.0471 | 18% |
| H–Cl | 2.770 | 1 | 0.0162 | 0.0164 | 0.0171 | 0.0182 | 0.0203 | 0.0230 | 30% |
| H–Cl | 2.771 | 2 | 0.0162 | 0.0164 | 0.0172 | 0.0182 | 0.0203 | 0.0231 | 30% |
| H–Cl | 2.772 | 2 | 0.0163 | 0.0165 | 0.0172 | 0.0182 | 0.0203 | 0.0231 | 30% |
| H–Cl | 2.773 | 1 | 0.0163 | 0.0165 | 0.0172 | 0.0182 | 0.0204 | 0.0232 | 31% |
| H–Cl | 2.878 | 1 | 0.0203 | 0.0207 | 0.0222 | 0.0247 | 0.0295 | 0.0351 | 27% |
| H–Cl | 2.879 | 2 | 0.0203 | 0.0208 | 0.0223 | 0.0247 | 0.0295 | 0.0352 | 27% |
| H–Cl | 2.919 | 4 | 0.0212 | 0.0217 | 0.0235 | 0.0263 | 0.0317 | 0.0381 | 27% |
| H–Cl | 2.920 | 2 | 0.0212 | 0.0217 | 0.0235 | 0.0263 | 0.0318 | 0.0382 | 27% |
| H–Cl | 2.977 | 2 | 0.0217 | 0.0222 | 0.0238 | 0.0265 | 0.0319 | 0.0383 | 25% |
| H–Cl | 2.978 | 4 | 0.0217 | 0.0222 | 0.0238 | 0.0265 | 0.0319 | 0.0383 | 25% |
| H–Cl | 2.985 | 2 | 0.0215 | 0.0220 | 0.0236 | 0.0262 | 0.0314 | 0.0376 | 25% |
| H–Cl | 2.987 | 1 | 0.0216 | 0.0220 | 0.0236 | 0.0262 | 0.0314 | 0.0376 | 25% |
| Tb–H | 2.122 | 1 | 0.0126 | 0.0128 | 0.0130 | 0.0134 | 0.0142 | 0.0154 | 32% |
| Tb–H | 2.122 | 2 | 0.0126 | 0.0128 | 0.0130 | 0.0134 | 0.0142 | 0.0154 | 33% |
| Tb–H | 2.133 | 4 | 0.0128 | 0.0129 | 0.0132 | 0.0136 | 0.0144 | 0.0157 | 32% |
| Tb–H | 2.133 | 2 | 0.0128 | 0.0129 | 0.0132 | 0.0136 | 0.0144 | 0.0157 | 33% |
| Tb–H | 2.133 | 2 | 0.0129 | 0.0131 | 0.0134 | 0.0138 | 0.0147 | 0.0159 | 32% |
| Tb–H | 2.133 | 4 | 0.0129 | 0.0131 | 0.0134 | 0.0138 | 0.0147 | 0.0159 | 32% |
| Tb–H | 2.136 | 2 | 0.0134 | 0.0135 | 0.0137 | 0.0141 | 0.0151 | 0.0165 | 33% |
| Tb–H | 2.136 | 1 | 0.0134 | 0.0135 | 0.0137 | 0.0141 | 0.0151 | 0.0165 | 33% |
| Tb–H | 2.140 | 2 | 0.0133 | 0.0134 | 0.0136 | 0.0140 | 0.0150 | 0.0163 | 32% |
| Tb–H | 2.140 | 1 | 0.0133 | 0.0134 | 0.0136 | 0.0140 | 0.0150 | 0.0163 | 31% |
| Tb–H | 2.145 | 2 | 0.0132 | 0.0133 | 0.0136 | 0.0140 | 0.0150 | 0.0164 | 31% |
| Tb–H | 2.145 | 4 | 0.0132 | 0.0133 | 0.0136 | 0.0140 | 0.0150 | 0.0164 | 31% |
| Tb–H | 2.149 | 2 | 0.0134 | 0.0135 | 0.0138 | 0.0142 | 0.0152 | 0.0166 | 31% |
| Tb–H | 2.149 | 4 | 0.0134 | 0.0135 | 0.0138 | 0.0142 | 0.0152 | 0.0166 | 31% |
| Tb–H | 2.151 | 2 | 0.0134 | 0.0135 | 0.0138 | 0.0142 | 0.0152 | 0.0166 | 31% |
| Tb–H | 2.151 | 1 | 0.0134 | 0.0135 | 0.0138 | 0.0142 | 0.0152 | 0.0166 | 31% |
| Tb–H | 2.211 | 1 | 0.0146 | 0.0147 | 0.0151 | 0.0156 | 0.0169 | 0.0186 | 38% |
| Tb–H | 2.211 | 2 | 0.0146 | 0.0147 | 0.0151 | 0.0156 | 0.0169 | 0.0186 | 38% |
| Tb–H | 2.212 | 2 | 0.0146 | 0.0148 | 0.0152 | 0.0157 | 0.0169 | 0.0187 | 38% |
| Tb–H | 2.212 | 1 | 0.0146 | 0.0148 | 0.0152 | 0.0157 | 0.0169 | 0.0187 | 38% |
| Tb–H | 2.244 | 1 | 0.0150 | 0.0152 | 0.0157 | 0.0163 | 0.0178 | 0.0198 | 32% |
| Tb–H | 2.244 | 2 | 0.0150 | 0.0152 | 0.0157 | 0.0163 | 0.0178 | 0.0198 | 32% |
| Tb–H | 2.245 | 2 | 0.0150 | 0.0152 | 0.0157 | 0.0164 | 0.0179 | 0.0200 | 31% |
| Tb–H | 2.245 | 1 | 0.0150 | 0.0152 | 0.0157 | 0.0164 | 0.0179 | 0.0199 | 31% |
| Tb–H | 2.256 | 1 | 0.0152 | 0.0154 | 0.0160 | 0.0167 | 0.0183 | 0.0205 | 31% |
| Tb–H | 2.257 | 2 | 0.0152 | 0.0154 | 0.0160 | 0.0167 | 0.0183 | 0.0205 | 31% |
| Tb–H | 2.258 | 2 | 0.0152 | 0.0154 | 0.0160 | 0.0167 | 0.0183 | 0.0205 | 31% |
| Tb–H | 2.258 | 1 | 0.0152 | 0.0154 | 0.0160 | 0.0167 | 0.0184 | 0.0206 | 31% |
| Tb–H | 2.265 | 1 | 0.0170 | 0.0172 | 0.0177 | 0.0185 | 0.0205 | 0.0233 | 22% |
| Tb–H | 2.265 | 2 | 0.0170 | 0.0172 | 0.0177 | 0.0185 | 0.0205 | 0.0233 | 23% |
| Tb–H | 2.283 | 2 | 0.0180 | 0.0183 | 0.0191 | 0.0204 | 0.0231 | 0.0267 | 21% |
| Tb–H | 2.283 | 2 | 0.0180 | 0.0183 | 0.0191 | 0.0204 | 0.0231 | 0.0267 | 20% |
| Tb–H | 2.283 | 2 | 0.0180 | 0.0183 | 0.0191 | 0.0204 | 0.0231 | 0.0267 | 21% |
| Tb–H | 2.297 | 2 | 0.0177 | 0.0179 | 0.0186 | 0.0196 | 0.0221 | 0.0253 | 22% |
| Tb–H | 2.297 | 1 | 0.0177 | 0.0179 | 0.0186 | 0.0196 | 0.0221 | 0.0253 | 21% |
| Tb–H | 2.303 | 2 | 0.0181 | 0.0184 | 0.0191 | 0.0203 | 0.0230 | 0.0264 | 19% |
| Tb–H | 2.303 | 1 | 0.0181 | 0.0184 | 0.0191 | 0.0203 | 0.0229 | 0.0264 | 19% |
| Tb–H | 2.315 | 2 | 0.0185 | 0.0189 | 0.0197 | 0.0210 | 0.0239 | 0.0277 | 18% |
| Tb–H | 2.315 | 2 | 0.0185 | 0.0189 | 0.0197 | 0.0210 | 0.0239 | 0.0277 | 18% |
| Tb–H | 2.316 | 2 | 0.0185 | 0.0189 | 0.0197 | 0.0210 | 0.0240 | 0.0277 | 18% |
| Tb–H | 2.319 | 2 | 0.0188 | 0.0192 | 0.0202 | 0.0217 | 0.0249 | 0.0290 | 19% |
| Tb–H | 2.319 | 2 | 0.0188 | 0.0192 | 0.0202 | 0.0217 | 0.0249 | 0.0290 | 19% |
| Tb–H | 2.319 | 2 | 0.0188 | 0.0192 | 0.0201 | 0.0216 | 0.0249 | 0.0290 | 19% |
| Tb–H | 2.363 | 2 | 0.0199 | 0.0205 | 0.0217 | 0.0236 | 0.0276 | 0.0325 | 14% |
| Tb–H | 2.363 | 2 | 0.0199 | 0.0205 | 0.0217 | 0.0236 | 0.0276 | 0.0325 | 14% |
| Tb–H | 2.363 | 2 | 0.0199 | 0.0204 | 0.0217 | 0.0236 | 0.0275 | 0.0324 | 14% |
| Tb–H | 2.396 | 1 | 0.0207 | 0.0212 | 0.0226 | 0.0247 | 0.0291 | 0.0345 | 11% |
| Tb–H | 2.396 | 2 | 0.0216 | 0.0223 | 0.0241 | 0.0267 | 0.0319 | 0.0381 | 10% |
| Tb–H | 2.396 | 2 | 0.0216 | 0.0223 | 0.0241 | 0.0266 | 0.0319 | 0.0381 | 9% |
| Tb–H | 2.396 | 2 | 0.0207 | 0.0212 | 0.0226 | 0.0247 | 0.0291 | 0.0344 | 12% |
| Tb–H | 2.396 | 2 | 0.0216 | 0.0223 | 0.0241 | 0.0266 | 0.0319 | 0.0381 | 10% |
| Tb–H | 2.411 | 2 | 0.0228 | 0.0240 | 0.0267 | 0.0304 | 0.0373 | 0.0454 | 6% |
| Tb–H | 2.411 | 2 | 0.0228 | 0.0240 | 0.0267 | 0.0304 | 0.0373 | 0.0454 | 6% |
| Tb–H | 2.411 | 2 | 0.0228 | 0.0240 | 0.0267 | 0.0304 | 0.0373 | 0.0454 | 6% |
| Tb–H | 2.455 | 1 | 0.0235 | 0.0244 | 0.0267 | 0.0300 | 0.0366 | 0.0443 | 5% |
| Tb–H | 2.456 | 2 | 0.0235 | 0.0244 | 0.0267 | 0.0300 | 0.0366 | 0.0443 | 5% |
| Tb–H | 2.525 | 2 | 0.0261 | 0.0274 | 0.0307 | 0.0355 | 0.0445 | 0.0548 | 0% |
| Tb–H | 2.525 | 1 | 0.0261 | 0.0274 | 0.0307 | 0.0355 | 0.0445 | 0.0548 | −1% |
| Tb–Cl | 2.755 | 1 | 0.0029 | 0.0032 | 0.0047 | 0.0065 | 0.0094 | 0.0124 | 56% |
| Tb–Cl | 2.756 | 2 | 0.0029 | 0.0033 | 0.0047 | 0.0066 | 0.0095 | 0.0124 | 56% |
| Tb–Cl | 2.765 | 2 | 0.0029 | 0.0033 | 0.0049 | 0.0067 | 0.0097 | 0.0128 | 55% |
| Tb–Cl | 2.765 | 2 | 0.0029 | 0.0033 | 0.0049 | 0.0067 | 0.0097 | 0.0128 | 55% |
| Tb–Cl | 2.766 | 2 | 0.0029 | 0.0033 | 0.0049 | 0.0068 | 0.0098 | 0.0129 | 55% |
| Tb–Cl | 2.778 | 2 | 0.0030 | 0.0034 | 0.0050 | 0.0070 | 0.0101 | 0.0133 | 53% |
| Tb–Cl | 2.778 | 2 | 0.0030 | 0.0034 | 0.0050 | 0.0070 | 0.0101 | 0.0133 | 53% |
| Tb–Cl | 2.778 | 2 | 0.0030 | 0.0034 | 0.0050 | 0.0070 | 0.0101 | 0.0133 | 53% |
| Tb–Cl | 2.781 | 2 | 0.0030 | 0.0034 | 0.0051 | 0.0070 | 0.0102 | 0.0134 | 52% |
| Tb–Cl | 2.782 | 1 | 0.0030 | 0.0034 | 0.0051 | 0.0071 | 0.0103 | 0.0135 | 52% |

Where a shell is narrow, a measurement sees its thermal σ² and the static variance of its lengths added together. By kind, and split at any gap of over 0.2 Å, these are:

| Pair | Contacts in the primitive cell | Mean length (Å) | Static variance (Å²) | Thermal σ² at 20 K (Å²) | At 300 K | Range of lengths (Å) | Range of σ² at 300 K |
| --- | --- | --- | --- | --- | --- | --- | --- |
| H–H | 87 | 2.353 | 0.0116 | 0.0325 | 0.0347 | 2.082 to 2.493 | 0.0288 to 0.0384 |
| H–Cl | 24 | 2.900 | 0.0067 | 0.0200 | 0.0241 | 2.770 to 2.987 | 0.0182 to 0.0265 |
| Tb–H | 108 | 2.264 | 0.0119 | 0.0169 | 0.0195 | 2.122 to 2.525 | 0.0134 to 0.0355 |
| Tb–Cl | 18 | 2.771 | 0.0001 | 0.0029 | 0.0069 | 2.755 to 2.782 | 0.0065 to 0.0071 |

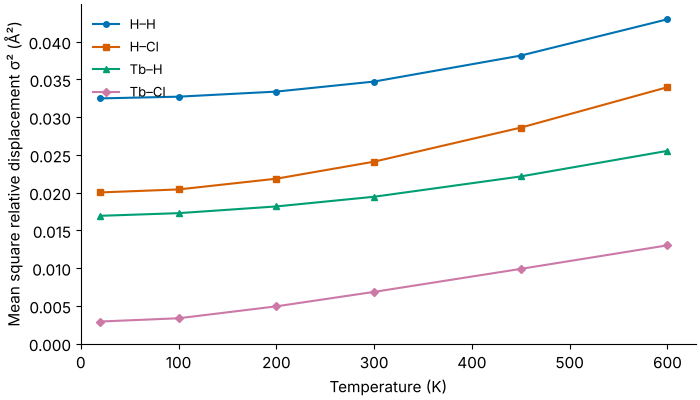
The mean σ² of each kind of near contact in S1. A stiff bond has a small value that rises slowly.

### Pair distribution

Every pair within 13.5 Å adds a Gaussian of variance σ² at its distance. With ρᵢⱼ(r) the pairs of two elements per Å and per atom, each counted from both of its atoms, ρ the atoms per Å³ and w an element's weight, G(r) = Σ wᵢ·wⱼ·ρᵢⱼ(r)/(⟨w⟩²·r) − 4πr·ρ. Here ρ = 1/11.913. For X-rays w is taken as the atomic number. At 300 K, in 1/Å²:

| r (Å) | X-rays |
| --- | --- |
| 1.20 | −1.27 |
| 1.30 | −1.37 |
| 1.40 | −1.48 |
| 1.50 | −1.58 |
| 1.60 | −1.69 |
| 1.70 | −1.79 |
| 1.80 | −1.89 |
| 1.90 | −1.93 |
| 2.00 | −1.80 |
| 2.10 | −1.54 |
| 2.20 | −1.47 |
| 2.30 | −1.69 |
| 2.40 | −2.03 |
| 2.50 | −2.33 |
| 2.60 | −2.09 |
| 2.70 | 0.07 |
| 2.80 | 0.79 |
| 2.90 | −1.88 |
| 3.00 | −3.05 |
| 3.10 | −3.24 |
| 3.20 | −3.35 |
| 3.30 | −3.43 |
| 3.40 | −3.39 |
| 3.50 | −1.68 |
| 3.60 | 12.40 |
| 3.70 | 22.86 |
| 3.80 | 12.43 |
| 3.90 | 12.28 |
| 4.00 | 2.33 |
| 4.10 | −3.23 |
| 4.20 | −3.61 |
| 4.30 | −3.56 |
| 4.40 | −3.53 |
| 4.50 | −3.05 |
| 4.60 | −2.73 |
| 4.70 | −3.61 |
| 4.80 | −4.62 |
| 4.90 | −4.71 |
| 5.00 | −4.04 |
| 5.10 | −3.21 |
| 5.20 | −0.71 |
| 5.30 | 5.03 |
| 5.40 | 4.17 |
| 5.50 | −2.45 |
| 5.60 | −4.70 |
| 5.70 | −4.47 |
| 5.80 | −3.39 |
| 5.90 | −2.91 |
| 6.00 | −4.03 |
| 6.10 | −4.12 |
| 6.20 | −0.78 |
| 6.30 | 9.18 |
| 6.40 | 20.34 |
| 6.50 | 18.77 |
| 6.60 | 4.52 |
| 6.70 | −4.82 |
| 6.80 | −6.58 |
| 6.90 | −6.85 |
| 7.00 | −7.02 |
| 7.10 | −6.80 |
| 7.20 | −3.76 |
| 7.30 | 6.55 |
| 7.40 | 14.19 |
| 7.50 | 10.13 |
| 7.60 | 0.45 |
| 7.70 | −4.90 |
| 7.80 | −5.26 |
| 7.90 | −5.28 |
| 8.00 | −5.54 |

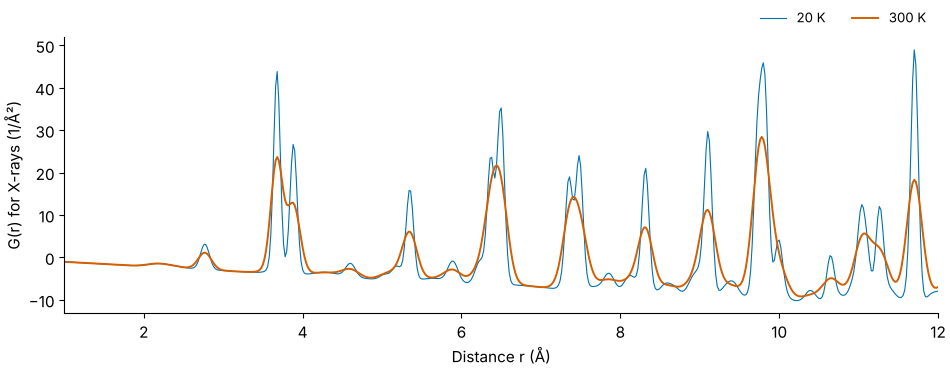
The reduced pair distribution function of S1 at 20 and 300 K, weighted for X-rays. The peaks' widths come from harmonic vibration alone, with no instrument's blur.

### Kinetic energies and isotopes

An atom's kinetic energy K is half of its share of every mode's energy, and its mean force constant is its mass times its mean square angular frequency. K exceeds the classical 3kT/2 by an amount that, when hot, goes as the force constant over the mass, so among one element's sites the stiffest draws the heavy isotopes most. Modes too soft to count elsewhere are given their classical energy here. For a nominal isotope one unit heavier than the element's mean mass m, whether or not it has one, ln β = (K/kT − 3/2)/(m + 1), to first order in the mass. For the first site below at 300 K that is (103.826/25.852 − 1.5)/(1.01 + 1) = 1253.08×10⁻³. Between two phases at equilibrium the difference of their 1000 ln β is the vibrational part of the fractionation, per thousand. In the heaviest elements the nucleus's size matters more.

| Element | Atoms | Nearest neighbour (Å) | K at 20 K (meV) | K at 300 K | K at 600 K | Force constant (N/m) | 1000 ln β at 300 K | At 600 K |
| --- | --- | --- | --- | --- | --- | --- | --- | --- |
| H | 2 | 2.133 | 99.918 | 103.826 | 120.527 | 80 | 1253.08 | 413.90 |
| H | 1 | 2.082 | 88.319 | 90.960 | 109.686 | 57 | 1005.22 | 309.47 |
| H | 1 | 2.238 | 91.356 | 93.469 | 111.263 | 59 | 1053.56 | 324.67 |
| H | 1 | 2.136 | 101.462 | 104.325 | 120.446 | 79 | 1262.68 | 413.11 |
| H | 2 | 2.083 | 89.178 | 91.671 | 110.162 | 58 | 1018.93 | 314.06 |
| H | 2 | 2.083 | 88.948 | 91.629 | 110.215 | 58 | 1018.11 | 314.56 |
| H | 2 | 2.241 | 91.126 | 93.257 | 111.109 | 59 | 1049.47 | 323.18 |
| H | 1 | 2.122 | 105.890 | 108.186 | 123.296 | 85 | 1337.06 | 440.56 |
| H | 1 | 2.082 | 89.337 | 91.852 | 110.306 | 58 | 1022.41 | 315.44 |
| H | 2 | 2.133 | 104.118 | 106.538 | 122.015 | 82 | 1305.32 | 428.22 |
| H | 2 | 2.082 | 88.318 | 90.959 | 109.685 | 57 | 1005.20 | 309.46 |
| H | 2 | 2.238 | 91.365 | 93.475 | 111.266 | 59 | 1053.68 | 324.69 |
| H | 2 | 2.145 | 98.585 | 102.309 | 119.250 | 77 | 1223.85 | 401.60 |
| H | 2 | 2.149 | 101.837 | 104.270 | 120.193 | 78 | 1261.63 | 410.68 |
| H | 2 | 2.082 | 89.342 | 91.857 | 110.309 | 58 | 1022.50 | 315.47 |
| H | 1 | 2.140 | 100.323 | 103.462 | 119.925 | 78 | 1246.05 | 408.09 |
| H | 1 | 2.083 | 89.180 | 91.673 | 110.163 | 58 | 1018.95 | 314.07 |
| H | 1 | 2.083 | 88.955 | 91.635 | 110.219 | 58 | 1018.22 | 314.60 |
| H | 1 | 2.241 | 91.141 | 93.268 | 111.114 | 59 | 1049.69 | 323.23 |
| H | 1 | 2.151 | 101.937 | 104.285 | 120.152 | 78 | 1261.90 | 410.28 |
| Cl | 1 | 2.755 | 17.598 | 41.624 | 79.006 | 82 | 3.02 | 0.77 |
| Cl | 2 | 2.765 | 17.581 | 41.620 | 79.004 | 82 | 3.02 | 0.77 |
| Cl | 2 | 2.756 | 17.562 | 41.612 | 79.000 | 82 | 3.01 | 0.77 |
| Cl | 1 | 2.766 | 17.524 | 41.601 | 78.994 | 81 | 3.00 | 0.76 |
| Tb | 2 | 2.133 | 11.551 | 40.204 | 78.308 | 195 | 0.34 | 0.09 |
| Tb | 2 | 2.122 | 12.150 | 40.358 | 78.382 | 213 | 0.38 | 0.10 |
| Tb | 1 | 2.133 | 12.158 | 40.359 | 78.382 | 213 | 0.38 | 0.10 |
| Tb | 1 | 2.136 | 11.562 | 40.212 | 78.313 | 196 | 0.35 | 0.09 |
| Tb | 2 | 2.133 | 12.158 | 40.359 | 78.382 | 213 | 0.38 | 0.10 |
| Tb | 2 | 2.136 | 11.562 | 40.212 | 78.313 | 196 | 0.35 | 0.09 |
| Tb | 1 | 2.133 | 11.551 | 40.204 | 78.308 | 195 | 0.34 | 0.09 |
| Tb | 1 | 2.122 | 12.150 | 40.358 | 78.382 | 213 | 0.38 | 0.10 |

## Limits

As a test, six supercells were drawn from the harmonic phonons' own distribution of displacements, with zero-point motion. This is the rms force that the harmonic constants miss in them, as a share of the whole, at the first of 100, 300 and 600 K where it passes 40%. The test's supercell is smaller than the phonons', and has harmonic constants of its own. A large share need not shift an element's mean frequency much.

| T (K) | All atoms of S1 | H | Cl | Tb |
| --- | --- | --- | --- | --- |
| 100 | 33% | 28% | 19% | 43% |

The motion is harmonic, so the peaks are symmetric. These values have no error bar of their own. For Tb in S1 43% of the rms force isn't harmonic at 100 K, so that element's motion is rough from there. No separate long-range electric term is added to the phonons, so the splitting of longitudinal from transverse optical modes is missing at Γ and rough near it. A shell ends at the widest gap in its distances that begins within 1.35 times the shortest. For loose contacts a small change of structure can move that end far, so their counts and means can't be compared between polymorphs. The H–H contacts stop at 2.493 Å, and the next is at 2.740 Å. The H–Cl contacts stop at 2.987 Å, and the next is at 4.468 Å. No G(r) is given for neutrons, since the mean scattering length that divides it is near zero or isn't tabulated. Hydrogen's ln β is rough, since it is first order in a mass that doubles.
